# Piezoelectricity, polarisation and second harmonics: La2Cr5O18, polymorph S2

The nominal charges in La2Cr5O18 are La +3, Cr +6 and O -2.

## Strained cells

The point group m has no inversion centre, so a strain can polarise the crystal. The relaxed cell was strained in each of the six ways, in both senses, with the atoms held at their fractional places. Each cell gave its polarisation as a Berry phase, its stress and its forces, in r²SCAN+rVV10 in our DFT code, on a mesh of 6×3×3 k-points. Shears are engineering strains, and a positive stress is a tension. The phases are along the cell's three vectors, in cycles, and only their changes mean anything. For each cell our DFT code printed the axis, the mesh, and the electronic, ionic and total phases, and returned the stress in GPa, as xx, yy, zz, yz, xz and xy, and the forces in eV/Å:

```
strain xx +1%
b1 6×3×3 -0.86423028 108.10254111 107.23831083
b2 6×3×3 -0.17769849 100.24712495 100.06942646
b3 6×3×3 -0.17769849 100.24712495 100.06942646
stress 3.2069 0.7159 0.7667 0.0000 0.3149 0.0000
O1 0.57730 -0.00786 0.05176
O2 -0.59034 -0.02434 -0.05178
O3 -0.04082 -0.04859 -0.01427
O4 -0.00516 0.00139 -0.03468
O5 -0.00516 -0.00139 -0.03468
O6 -0.59034 0.02434 -0.05178
O7 0.00937 -0.00191 0.03057
O8 0.70531 0.00000 0.16564
O9 -0.06901 0.13094 0.10548
O10 0.07086 0.11573 -0.11487
O11 -0.06901 -0.13094 0.10548
O12 0.07086 -0.11573 -0.11487
O13 -0.04082 0.04859 -0.01427
O14 -0.08211 0.00000 0.03163
O15 0.57730 0.00786 0.05176
O16 0.00937 0.00191 0.03057
O17 0.06515 0.00000 -0.02682
O18 -0.11851 0.00000 0.12333
Cr1 -0.47193 0.12824 -0.17362
Cr2 0.48392 -0.15574 0.18991
Cr3 -0.47193 -0.12824 -0.17362
Cr4 0.48392 0.15574 0.18991
Cr5 -0.51401 0.00000 -0.25310
La1 0.00788 -0.01013 -0.00885
La2 0.00788 0.01013 -0.00885

strain xx -1%
b1 6×3×3 -0.87080195 108.10254111 107.23173916
b2 6×3×3 -0.17962153 100.24712495 100.06750342
b3 6×3×3 -0.17962153 100.24712495 100.06750342
stress -3.4502 -0.7640 -0.8432 0.0000 -0.3595 0.0000
O1 -0.62941 0.00976 -0.05887
O2 0.64398 0.02685 0.05897
O3 0.04233 0.05128 0.01689
O4 0.00448 -0.00144 0.04254
O5 0.00448 0.00144 0.04254
O6 0.64398 -0.02685 0.05897
O7 -0.01054 0.00368 -0.04026
O8 -0.76184 0.00000 -0.18244
O9 0.06850 -0.13624 -0.11034
O10 -0.07008 -0.11918 0.11914
O11 0.06850 0.13624 -0.11034
O12 -0.07008 0.11918 0.11914
O13 0.04233 -0.05128 0.01689
O14 0.08384 0.00000 -0.03436
O15 -0.62941 -0.00976 -0.05887
O16 -0.01054 -0.00368 -0.04026
O17 -0.06540 0.00000 0.02829
O18 0.12696 0.00000 -0.13395
Cr1 0.52314 -0.13234 0.18266
Cr2 -0.53718 0.16377 -0.19577
Cr3 0.52314 0.13234 0.18266
Cr4 -0.53718 -0.16377 -0.19577
Cr5 0.56102 0.00000 0.27840
La1 -0.00754 0.00789 0.00708
La2 -0.00754 -0.00789 0.00708

strain yy +1%
b1 6×3×3 -0.87674579 108.10254111 107.22579532
b2 6×3×3 -0.17981760 100.24712495 100.06730735
b3 6×3×3 -0.17981760 100.24712495 100.06730735
stress 0.7130 2.4857 1.0470 0.0000 -0.2277 0.0000
O1 0.00455 -0.02005 -0.00570
O2 -0.00215 0.00897 0.00602
O3 -0.08258 -0.30780 -0.14113
O4 -0.02005 -0.01986 -0.05156
O5 -0.02005 0.01986 -0.05156
O6 -0.00215 -0.00897 0.00602
O7 0.02338 0.01067 0.05430
O8 0.04763 0.00000 0.02469
O9 -0.10268 0.21883 0.14372
O10 0.07970 0.17510 -0.13263
O11 -0.10268 -0.21883 0.14372
O12 0.07970 -0.17510 -0.13263
O13 -0.08258 0.30780 -0.14113
O14 -0.20923 0.00000 0.15369
O15 0.00455 0.02005 -0.00570
O16 0.02338 -0.01067 0.05430
O17 0.21366 0.00000 -0.13063
O18 -0.04952 0.00000 0.07066
Cr1 0.24692 -0.12164 -0.17081
Cr2 -0.24153 0.17507 0.13572
Cr3 0.24692 0.12164 -0.17081
Cr4 -0.24153 -0.17507 0.13572
Cr5 0.19192 0.00000 0.21914
La1 -0.00280 -0.01125 -0.00673
La2 -0.00280 0.01125 -0.00673

strain yy -1%
b1 6×3×3 -0.85812269 108.10254111 107.24441842
b2 6×3×3 -0.17743931 100.24712495 100.06968563
b3 6×3×3 -0.17743931 100.24712495 100.06968563
stress -0.7672 -2.6619 -1.1349 0.0000 0.2405 0.0000
O1 -0.00501 0.02177 0.00501
O2 0.00399 -0.01018 -0.00461
O3 0.09060 0.33146 0.15680
O4 0.02094 0.02427 0.05578
O5 0.02094 -0.02427 0.05578
O6 0.00399 0.01018 -0.00461
O7 -0.02635 -0.01302 -0.06068
O8 -0.05095 0.00000 -0.02615
O9 0.11146 -0.22963 -0.15413
O10 -0.08609 -0.18238 0.14051
O11 0.11146 0.22963 -0.15413
O12 -0.08609 0.18238 0.14051
O13 0.09060 -0.33146 0.15680
O14 0.23250 0.00000 -0.17119
O15 -0.00501 -0.02177 0.00501
O16 -0.02635 0.01302 -0.06068
O17 -0.23768 0.00000 0.14476
O18 0.05050 0.00000 -0.07178
Cr1 -0.26817 0.14478 0.18361
Cr2 0.26112 -0.20417 -0.14198
Cr3 -0.26817 -0.14478 0.18361
Cr4 0.26112 0.20417 -0.14198
Cr5 -0.20970 0.00000 -0.24133
La1 0.00516 0.01482 0.00254
La2 0.00516 -0.01482 0.00254

strain zz +1%
b1 6×3×3 -0.86089462 108.10254111 107.24164649
b2 6×3×3 -0.17869950 100.24712495 100.06842545
b3 6×3×3 -0.17869950 100.24712495 100.06842545
stress 0.7783 1.0532 2.6296 0.0000 0.0972 0.0000
O1 0.07537 -0.00063 0.00237
O2 -0.06967 -0.01555 -0.00239
O3 -0.06651 -0.15978 -0.08702
O4 -0.10037 0.05338 -0.57449
O5 -0.10037 -0.05338 -0.57449
O6 -0.06967 0.01555 -0.00239
O7 0.10762 -0.06421 0.54450
O8 0.07208 0.00000 0.05553
O9 -0.09298 0.14170 0.16101
O10 0.10756 0.14704 -0.18953
O11 -0.09298 -0.14170 0.16101
O12 0.10756 -0.14704 -0.18953
O13 -0.06651 0.15978 -0.08702
O14 -0.03891 0.00000 0.05344
O15 0.07537 0.00063 0.00237
O16 0.10762 0.06421 0.54450
O17 0.03910 0.00000 -0.02378
O18 -0.11438 0.00000 0.24969
Cr1 0.15614 0.24178 0.38783
Cr2 -0.17961 -0.28407 -0.35242
Cr3 0.15614 -0.24178 0.38783
Cr4 -0.17961 0.28407 -0.35242
Cr5 0.14231 0.00000 -0.02898
La1 0.01230 0.06423 -0.04280
La2 0.01230 -0.06423 -0.04280

strain zz -1%
b1 6×3×3 -0.87414977 108.10254111 107.22839135
b2 6×3×3 -0.17855987 100.24712495 100.06856508
b3 6×3×3 -0.17855987 100.24712495 100.06856508
stress -0.8311 -1.1286 -2.8201 0.0000 -0.1128 0.0000
O1 -0.07744 0.00208 -0.00159
O2 0.07294 0.01544 0.00224
O3 0.07044 0.16360 0.08694
O4 0.11187 -0.05998 0.62863
O5 0.11187 0.05998 0.62863
O6 0.07294 -0.01544 0.00224
O7 -0.12135 0.07331 -0.59649
O8 -0.07390 0.00000 -0.05626
O9 0.10004 -0.15009 -0.16779
O10 -0.11550 -0.15576 0.19721
O11 0.10004 0.15009 -0.16779
O12 -0.11550 0.15576 0.19721
O13 0.07044 -0.16360 0.08694
O14 0.04175 0.00000 -0.05530
O15 -0.07744 -0.00208 -0.00159
O16 -0.12135 -0.07331 -0.59649
O17 -0.04161 0.00000 0.02269
O18 0.13103 0.00000 -0.27122
Cr1 -0.17384 -0.25697 -0.43583
Cr2 0.19802 0.30250 0.39898
Cr3 -0.17384 0.25697 -0.43583
Cr4 0.19802 -0.30250 0.39898
Cr5 -0.15924 0.00000 0.04759
La1 -0.01421 -0.06903 0.04396
La2 -0.01421 0.06903 0.04396

strain yz +2%
b1 6×3×3 -0.86738271 108.10254111 107.23515840
b2 6×3×3 -0.17486616 100.24712495 100.07225879
b3 6×3×3 -0.18226977 100.24712495 100.06485518
stress -0.0306 -0.0536 -0.0544 1.8893 0.0045 -0.4268
O1 -0.01176 0.00072 -0.00533
O2 -0.03647 -0.00742 -0.03048
O3 -0.05464 -0.34619 -0.24291
O4 0.05011 -0.07224 0.21989
O5 -0.05036 -0.07926 -0.20925
O6 0.03680 -0.00768 0.03058
O7 -0.06555 0.08837 -0.26758
O8 -0.00244 0.03393 -0.00128
O9 -0.17581 0.32811 0.29831
O10 -0.17933 -0.30752 0.32886
O11 0.19445 0.34939 -0.31829
O12 0.16068 -0.28854 -0.30897
O13 0.06611 -0.37202 0.25586
O14 0.00277 0.22615 -0.00416
O15 0.01208 -0.00125 0.00564
O16 0.06307 0.09397 0.25217
O17 -0.00114 -0.18262 0.00259
O18 0.00172 0.05826 -0.00120
Cr1 -0.12501 -0.38081 0.57605
Cr2 0.09011 0.30477 -0.65739
Cr3 0.10026 -0.36283 -0.56558
Cr4 -0.06576 0.28605 0.65427
Cr5 -0.00954 0.60864 -0.01299
La1 -0.07435 0.00869 0.05492
La2 0.07396 0.02136 -0.05374

strain yz -2%
b1 6×3×3 -0.86738272 108.10254111 107.23515839
b2 6×3×3 -0.18226976 100.24712495 100.06485519
b3 6×3×3 -0.17486604 100.24712495 100.07225890
stress -0.0306 -0.0536 -0.0544 -1.8893 0.0045 0.4268
O1 0.01208 0.00125 0.00564
O2 0.03680 0.00768 0.03058
O3 0.06611 0.37202 0.25586
O4 -0.05036 0.07926 -0.20925
O5 0.05011 0.07224 0.21989
O6 -0.03647 0.00742 -0.03048
O7 0.06307 -0.09397 0.25217
O8 -0.00244 -0.03393 -0.00128
O9 0.19445 -0.34939 -0.31829
O10 0.16068 0.28854 -0.30897
O11 -0.17581 -0.32811 0.29831
O12 -0.17933 0.30752 0.32886
O13 -0.05464 0.34619 -0.24291
O14 0.00277 -0.22615 -0.00416
O15 -0.01176 -0.00072 -0.00533
O16 -0.06555 -0.08837 -0.26758
O17 -0.00114 0.18262 0.00259
O18 0.00172 -0.05826 -0.00120
Cr1 0.10026 0.36283 -0.56558
Cr2 -0.06576 -0.28605 0.65427
Cr3 -0.12501 0.38081 0.57605
Cr4 0.09011 -0.30477 -0.65739
Cr5 -0.00954 -0.60864 -0.01299
La1 0.07396 -0.02135 -0.05374
La2 -0.07435 -0.00868 0.05492

strain xz +2%
b1 6×3×3 -0.87631586 108.10254111 107.22622526
b2 6×3×3 -0.17827841 100.24712495 100.06884653
b3 6×3×3 -0.17827841 100.24712495 100.06884653
stress 0.6358 -0.4991 0.1735 0.0000 1.5920 0.0000
O1 0.17146 0.00069 0.09356
O2 -0.16834 -0.00774 -0.07350
O3 -0.03630 -0.04756 -0.10695
O4 -0.10222 0.01618 -0.18204
O5 -0.10222 -0.01618 -0.18204
O6 -0.16834 0.00774 -0.07350
O7 0.10616 -0.01927 0.20121
O8 0.37430 0.00000 0.17225
O9 0.16913 -0.23089 -0.22365
O10 -0.19037 -0.23495 0.25410
O11 0.16913 0.23089 -0.22365
O12 -0.19037 0.23495 0.25410
O13 -0.03630 0.04756 -0.10695
O14 0.07451 0.00000 -0.07997
O15 0.17146 -0.00069 0.09356
O16 0.10616 0.01927 0.20121
O17 -0.05455 0.00000 0.07753
O18 0.24915 0.00000 -0.31260
Cr1 -0.34820 -0.13071 0.36282
Cr2 0.36216 0.13260 -0.41483
Cr3 -0.34820 0.13071 0.36282
Cr4 0.36216 -0.13260 -0.41483
Cr5 -0.55024 0.00000 0.27080
La1 -0.01010 0.07037 0.02527
La2 -0.01010 -0.07037 0.02527

strain xz -2%
b1 6×3×3 -0.85871306 108.10254111 107.24382805
b2 6×3×3 -0.17899740 100.24712495 100.06812754
b3 6×3×3 -0.17899740 100.24712495 100.06812754
stress -0.7110 0.4371 -0.2454 0.0000 -1.5834 0.0000
O1 -0.17294 0.00407 -0.09147
O2 0.16983 0.00494 0.07187
O3 0.04008 0.05004 0.10817
O4 0.10517 -0.01509 0.19270
O5 0.10517 0.01509 0.19270
O6 0.16983 -0.00494 0.07187
O7 -0.11210 0.02056 -0.21615
O8 -0.39407 0.00000 -0.17265
O9 -0.16233 0.21782 0.21605
O10 0.18212 0.22150 -0.24457
O11 -0.16233 -0.21782 0.21605
O12 0.18212 -0.22150 -0.24457
O13 0.04008 -0.05004 0.10817
O14 -0.07240 0.00000 0.07762
O15 -0.17294 -0.00407 -0.09147
O16 -0.11210 -0.02056 -0.21615
O17 0.05324 0.00000 -0.07694
O18 -0.22378 0.00000 0.27931
Cr1 0.34416 0.11840 -0.36239
Cr2 -0.35577 -0.11782 0.41732
Cr3 0.34416 -0.11840 -0.36239
Cr4 -0.35577 0.11782 0.41732
Cr5 0.53826 0.00000 -0.23767
La1 0.01113 -0.06908 -0.02636
La2 0.01113 0.06908 -0.02636

strain xy +2%
b1 6×3×3 -0.86750160 108.10254111 107.23503951
b2 6×3×3 -0.17725043 100.24712495 100.06987452
b3 6×3×3 -0.17990880 100.24712495 100.06721615
stress -0.0215 -0.0362 -0.0334 -0.4270 0.0124 1.3818
O1 0.06570 0.06346 0.00412
O2 -0.14701 -0.05881 -0.01068
O3 -0.11290 -0.13322 -0.04534
O4 0.00194 -0.02346 0.02795
O5 -0.00015 -0.02584 -0.02328
O6 0.14979 -0.05734 0.01031
O7 -0.01328 0.02604 -0.02813
O8 -0.00017 0.10092 -0.00284
O9 0.19550 -0.29417 -0.22984
O10 0.17425 0.24500 -0.21984
O11 -0.18636 -0.27829 0.21412
O12 -0.18111 0.25653 0.23502
O13 0.11647 -0.13726 0.05057
O14 0.00701 -0.38356 -0.00432
O15 -0.06641 0.06214 -0.00224
O16 0.00931 0.02631 0.02145
O17 -0.00550 0.38598 0.00253
O18 0.00083 -0.05436 -0.00072
Cr1 0.25069 0.47447 -0.12317
Cr2 -0.35408 -0.45633 0.12220
Cr3 -0.27150 0.47989 0.13920
Cr4 0.37225 -0.45909 -0.13450
Cr5 -0.00427 0.29997 0.00098
La1 0.15597 -0.03305 0.00737
La2 -0.15702 -0.02596 -0.01091

strain xy -2%
b1 6×3×3 -0.86750159 108.10254111 107.23503952
b2 6×3×3 -0.17990911 100.24712495 100.06721583
b3 6×3×3 -0.17725032 100.24712495 100.06987463
stress -0.0215 -0.0362 -0.0334 0.4270 0.0124 -1.3818
O1 -0.06641 -0.06214 -0.00224
O2 0.14979 0.05734 0.01031
O3 0.11647 0.13726 0.05057
O4 -0.00015 0.02584 -0.02328
O5 0.00194 0.02346 0.02795
O6 -0.14701 0.05881 -0.01068
O7 0.00931 -0.02631 0.02146
O8 -0.00017 -0.10092 -0.00284
O9 -0.18636 0.27829 0.21412
O10 -0.18111 -0.25653 0.23502
O11 0.19550 0.29417 -0.22984
O12 0.17425 -0.24500 -0.21984
O13 -0.11290 0.13322 -0.04534
O14 0.00701 0.38356 -0.00432
O15 0.06570 -0.06346 0.00412
O16 -0.01329 -0.02605 -0.02814
O17 -0.00549 -0.38598 0.00253
O18 0.00083 0.05436 -0.00072
Cr1 -0.27150 -0.47989 0.13920
Cr2 0.37225 0.45909 -0.13450
Cr3 0.25069 -0.47447 -0.12317
Cr4 -0.35408 0.45633 0.12220
Cr5 -0.00427 -0.29997 0.00098
La1 -0.15702 0.02596 -0.01091
La2 0.15596 0.03306 0.00737
```

A change of one cycle is a polarisation of one electron's charge times that vector over the volume. For the strain yy the phases change by -0.01862, -0.00238, -0.00238 over 2%. Multiplying by the unstrained vectors, dividing by 377.45 Å³ and by the strain, and taking 1 e/Å² as 16.022 C/m² gives 0.012, 0.000, -0.187 C/m² along x, y and z. Here and below a 3×6 matrix has the polarisation along x, y and z as rows and the strains xx, yy, zz, yz, xz and xy as columns. With the atoms held, and averaged over the symmetry, the piezoelectric tensor e in C/m² is:

```
 0.025   0.012  -0.059   0.000   0.046   0.000
 0.000   0.000   0.000  -0.098   0.000  -0.035
 0.066  -0.187   0.133   0.000  -0.088   0.000
```

Real atoms don't stay put. The strain's forces on them, Λ, shift them by Φ⁻¹Λ, where Φ is the force constants, and the Born charges turn those shifts into a polarisation. The shifts, in Å for a strain of 1, are the following for one atom of each site, along x, y and z:

| Site | xx | yy | zz | yz | xz | xy |
| --- | --- | --- | --- | --- | --- | --- |
| O1 | 1.28 -1.28 -1.71 | 0.68 0.45 -1.74 | 0.89 0.25 -1.86 | 0.68 1.09 -2.20 | -0.72 -0.69 1.28 | -0.76 1.15 -0.77 |
| O2 | -1.26 0.64 1.42 | -0.80 -0.92 1.48 | -0.54 -1.33 1.53 | -0.70 -1.12 1.42 | 0.57 1.03 -0.81 | 0.55 -0.86 1.07 |
| O3 | -0.80 -0.02 0.71 | 0.12 -0.96 0.23 | -1.40 -0.42 1.00 | -0.89 0.55 -2.01 | 0.06 0.17 -0.98 | 0.72 -1.22 1.63 |
| O4 | -1.33 -0.89 -0.28 | -0.03 -2.71 -1.42 | -0.63 -2.94 -2.39 | 0.85 -1.06 -2.42 | -0.96 0.38 0.29 | -2.40 -0.13 0.95 |
| O7 | 1.41 0.71 0.02 | -0.45 2.93 1.62 | 0.99 3.37 2.00 | -2.04 1.36 3.14 | 0.97 -0.51 -0.08 | 1.29 1.00 0.40 |
| O8 | 1.66 0.00 0.04 | 0.72 0.00 -0.09 | -0.22 0.00 -0.03 | 0.00 -0.70 0.00 | 0.22 0.00 0.71 | 0.00 2.71 0.00 |
| O9 | 0.73 0.51 -0.06 | 0.95 2.92 -2.42 | 1.07 0.63 -0.97 | 1.21 3.57 -3.07 | -0.16 -0.13 0.27 | -0.56 -2.04 1.73 |
| O10 | -0.61 0.44 -0.32 | -1.20 3.22 2.42 | -0.56 0.87 0.42 | 0.78 -3.97 -4.00 | -0.02 -0.34 -0.20 | -0.60 1.08 -0.41 |
| O14 | -1.59 0.00 0.68 | 0.28 0.00 2.62 | 1.23 0.00 2.59 | 0.00 2.73 0.00 | -1.18 0.00 -0.26 | 0.00 -1.66 0.00 |
| O17 | 1.45 0.00 -0.72 | -0.33 0.00 -3.10 | -1.34 0.00 -3.18 | 0.00 -2.71 0.00 | 1.49 0.00 0.84 | 0.00 1.02 0.00 |
| O18 | -0.17 0.00 0.80 | 0.76 0.00 0.54 | 0.47 0.00 2.62 | 0.00 -0.03 0.00 | 0.26 0.00 -1.23 | 0.00 0.17 0.00 |
| Cr1 | -0.47 0.49 -0.43 | 0.59 -0.37 -0.88 | 0.62 0.57 -0.69 | -0.66 1.50 2.16 | -0.87 0.09 0.49 | 1.03 -0.56 -0.48 |
| Cr2 | 0.43 -0.38 0.22 | -0.82 0.47 0.78 | -0.40 -0.36 0.13 | 0.82 -1.53 -2.49 | 0.81 -0.16 -0.23 | -0.74 0.38 -0.49 |
| Cr5 | 0.02 0.00 0.34 | 0.67 0.00 0.26 | -0.53 0.00 0.82 | 0.00 0.03 0.00 | 0.08 0.00 -0.41 | 0.00 0.24 0.00 |
| La1 | -0.06 0.42 -0.13 | -0.08 -0.67 -0.18 | 0.15 -0.49 -0.59 | 0.04 -0.06 -0.43 | -0.11 0.43 0.15 | 0.60 -0.04 0.28 |

They add this to e, in C/m²:

```
-0.024   0.005   0.090   0.000  -0.120   0.000
 0.000   0.000   0.000   0.166   0.000   0.051
-0.209  -0.002  -0.408   0.000   0.183   0.000
```

So the whole tensor is:

```
 0.001   0.018   0.031   0.000  -0.074   0.000
 0.000   0.000   0.000   0.069   0.000   0.016
-0.143  -0.189  -0.275   0.000   0.094   0.000
```

Its largest entry has a size of 0.27 ± 0.01 C/m². Worked out again, it changes by 0.001 with every frequency raised by 0.17%, as the tests moved the first frozen mode, with its noise added in quadrature; by 0.001 with the Born charges raised by the program's estimate of their error. In quadrature those give 0.002. With the field's response in HSE06 instead it is 0.27 C/m², which the error bar leaves out.

The same shifts lower the elastic constants by ΛᵀΦ⁻¹Λ/V, from a mean of 287.6 GPa for C₁₁, C₂₂ and C₃₃ with the atoms held to 66.9. At zero field, in GPa, they are:

```
83.8  29.0  19.7   0.0  14.3   0.0
29.0  78.9  28.1   0.0   6.6   0.0
19.7  28.1  38.1   0.0   9.5   0.0
 0.0   0.0   0.0  21.2   0.0  -2.1
14.3   6.6   9.5   0.0  26.7   0.0
 0.0   0.0   0.0  -2.1   0.0  16.4
```

The response to a stress is d = e C⁻¹, in pC/N:

```
 0.27  -0.19   1.69   0.00  -3.49   0.00
 0.00   0.00   0.00   3.37   0.00   1.37
-1.02   0.54  -8.84   0.00   7.09   0.00
```

Over all directions, the largest longitudinal coefficient, the charge on two faces for a force across them, is 10.5 ± 0.5 pC/N, along (0.34, 0.01, -0.94). Worked out again, it changes by 0.40 with every frequency raised by 0.17%, as the tests moved the first frozen mode, with its noise added in quadrature; by 0.04 with the Born charges raised by the program's estimate of their error. In quadrature those give 0.40. With the field's response in HSE06 instead it is 10.4 pC/N, which the error bar leaves out. The strained cells' mesh, cutoff and step weren't tested, and aren't in these error bars. In Kelvin's form, which doubles the shear constants, the lowest eigenvalue of the elastic constants is 21.7 GPa.

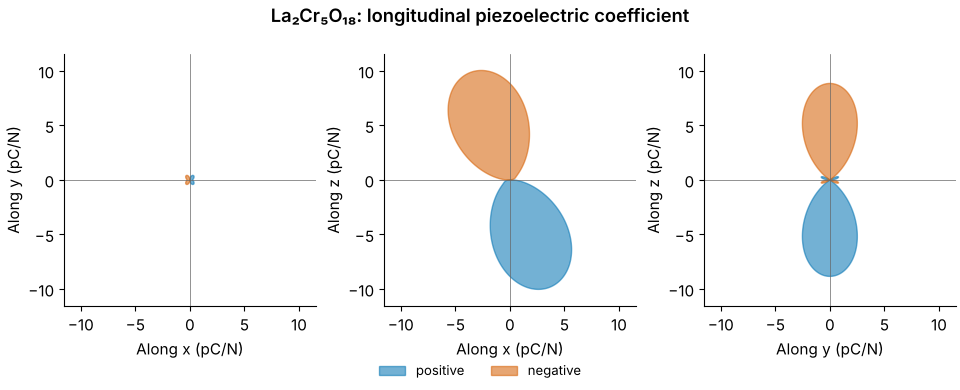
The longitudinal piezoelectric coefficient of polymorph S2 of La2Cr5O18 in the three Cartesian planes. The distance from the centre is its size along that direction, and the colour its sign. A plane that looks empty has almost none.

## Polarisation

The point group m is polar. A polarisation has a meaning only against a non-polar reference, and the nearest centrosymmetric arrangement that was found in this cell needs an atom to move by 1.46 Å, so none is given.

## Second harmonics

Third-order perturbation theory in r²SCAN gives the electrons' static second-order susceptibility, half of which is the second-harmonic tensor. In pm/V, with the harmonic's polarisation as rows and the pump's pairs xx, yy, zz, yz, xz and xy as columns, it returned the susceptibility:

```
 0.2950  -0.1280   2.6058   0.0000   1.2606   0.0000
 0.0000   0.0000   0.0000   1.4775   0.0000  -0.1280
 1.2606   1.4775  -2.5184   0.0000   2.6058   0.0000
```

Halved and averaged over the symmetry, that is:

```
 0.148  -0.064   1.303   0.000   0.630   0.000
 0.000   0.000   0.000   0.739   0.000  -0.064
 0.630   0.739  -1.259   0.000   1.303   0.000
```

The largest static second-harmonic coefficient is d₁₃ = 1.303 ± 0.003 pm/V, and the root mean square for a powder is 1.12. That error bar is the program's own estimate, and leaves out the cutoff and the relaxation's tolerance, which can matter more. These are the limits at long wavelength. The indices' dispersion, which decides whether the phases can be matched, isn't included.

The error bars are numerical, and rounded up. They leave out the functional's own error, which is usually the larger, and all effects of temperature.

These are this log's own runs. The modes and the unstrained crystal's tensors are from those of the earlier logs, whose wall times name their builds.

```
Our DFT code, r²SCAN+rVV10, the stress and forces of a strained cell: 25 atoms (Cm at rest), 6×3×3 k-points, 500 eV, 9 s (median of 12 runs) on one NVIDIA H100 GPU
```

## Limits

All values are at 0 K, for a single domain.
